# Thermoelectric transport: CaTi2V4O15, polymorph S40

The bands are VASP's, in r²SCAN, with a Hubbard U where the polymorph has one.

The nominal charges in CaTi2V4O15 are Ca +2, Ti +4, V +5 and O -2.

## Thermoelectric transport in CaTi2V4O15 (S40)

The values are those of state S40, which stands for the polymorph. The bands, and any rates of scattering, are those of the calculation of the carriers.

### From the bands alone

The Seebeck coefficient S is the mean entropy that a carrier takes with it, over its charge. It depends on how the time between collisions changes with energy, and not on its size, so with few carriers, all of one kind, the bands nearly settle it. Rigid bands are filled to each doping. Two simple models show how much it hangs on the scattering: one time for all carriers, and a rate in proportion to the density of states, as sound waves give. σ/τ is the conductivity for each second of that one time. A mean S is tr(σS)/tr σ, in which each direction counts by its conductivity, so off-diagonal terms can put it outside the three entries shown. The second model's rate can turn the sign of S, which is that model's doing and no prediction. Where heat excites about as many carriers as the doping gives, electrons and holes cancel in S, which then hangs on the gap and on the ratio of their times.

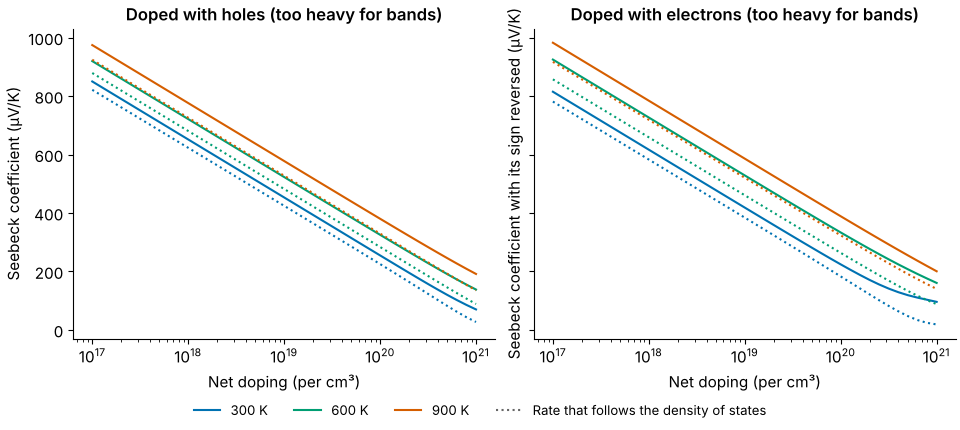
The Seebeck coefficient of CaTi2V4O15 (S40) from its bands alone, for grains side by side. Solid lines give every carrier the same time between collisions, and dotted ones a rate of scattering in proportion to the density of states. Where the carriers are too heavy for bands, the values are only formal.

With holes, which are too heavy for band transport, so that these are formal values, BoltzTraP2's sums give the following, with S in μV/K:

| T (K) | Net doping per cm³ | Fermi level into the band (eV) | S xx | S yy | S zz | Mean S | Mean S in the second model | σ/τ (S/(m s)) |
| --- | --- | --- | --- | --- | --- | --- | --- | --- |
| 300 | 10¹⁷ | −0.204 | +848 | +859 | +773 | +850 | +821 | 4.68×10¹⁴ |
| 300 | 3×10¹⁷ | −0.175 | +753 | +764 | +679 | +755 | +727 | 1.40×10¹⁵ |
| 300 | 10¹⁸ | −0.144 | +649 | +661 | +575 | +652 | +623 | 4.68×10¹⁵ |
| 300 | 3×10¹⁸ | −0.116 | +555 | +566 | +481 | +557 | +528 | 1.40×10¹⁶ |
| 300 | 10¹⁹ | −0.084 | +451 | +462 | +377 | +453 | +425 | 4.67×10¹⁶ |
| 300 | 3×10¹⁹ | −0.055 | +356 | +368 | +284 | +358 | +330 | 1.39×10¹⁷ |
| 300 | 10²⁰ | −0.021 | +252 | +265 | +187 | +255 | +225 | 4.57×10¹⁷ |
| 300 | 3×10²⁰ | +0.015 | +156 | +175 | +127 | +161 | +128 | 1.29×10¹⁸ |
| 300 | 10²¹ | +0.072 | +58 | +92 | +175 | +70 | +27 | 3.30×10¹⁸ |
| 600 | 10¹⁷ | −0.460 | +916 | +927 | +962 | +920 | +879 | 3.11×10¹⁴ |
| 600 | 3×10¹⁷ | −0.403 | +821 | +833 | +867 | +825 | +784 | 9.32×10¹⁴ |
| 600 | 10¹⁸ | −0.341 | +717 | +729 | +763 | +721 | +681 | 3.11×10¹⁵ |
| 600 | 3×10¹⁸ | −0.284 | +623 | +634 | +669 | +627 | +586 | 9.32×10¹⁵ |
| 600 | 10¹⁹ | −0.221 | +519 | +531 | +566 | +523 | +482 | 3.10×10¹⁶ |
| 600 | 3×10¹⁹ | −0.164 | +425 | +436 | +473 | +428 | +387 | 9.25×10¹⁶ |
| 600 | 10²⁰ | −0.100 | +321 | +333 | +375 | +325 | +284 | 3.03×10¹⁷ |
| 600 | 3×10²⁰ | −0.038 | +229 | +239 | +294 | +233 | +189 | 8.63×10¹⁷ |
| 600 | 10²¹ | +0.041 | +136 | +140 | +219 | +138 | +88 | 2.41×10¹⁸ |
| 900 | 10¹⁷ | −0.740 | +977 | +969 | +1036 | +975 | +924 | 2.22×10¹⁴ |
| 900 | 3×10¹⁷ | −0.655 | +882 | +874 | +941 | +880 | +830 | 6.65×10¹⁴ |
| 900 | 10¹⁸ | −0.561 | +778 | +770 | +838 | +776 | +726 | 2.21×10¹⁵ |
| 900 | 3×10¹⁸ | −0.476 | +684 | +676 | +743 | +682 | +631 | 6.64×10¹⁵ |
| 900 | 10¹⁹ | −0.383 | +580 | +572 | +639 | +578 | +528 | 2.21×10¹⁶ |
| 900 | 3×10¹⁹ | −0.297 | +486 | +477 | +545 | +483 | +433 | 6.61×10¹⁶ |
| 900 | 10²⁰ | −0.202 | +383 | +374 | +443 | +380 | +329 | 2.18×10¹⁷ |
| 900 | 3×10²⁰ | −0.114 | +291 | +280 | +351 | +288 | +235 | 6.31×10¹⁷ |
| 900 | 10²¹ | −0.008 | +197 | +179 | +254 | +191 | +135 | 1.88×10¹⁸ |

With four different tenths of the k-points left out of the fit, the mean S at 300 K and 10¹⁹ holes per cm³ is +453.0, +453.0, +452.8 and +452.8.

With electrons, which are too heavy for band transport, so that these are formal values, BoltzTraP2's sums give the following, with S in μV/K:

| T (K) | Net doping per cm³ | Fermi level into the band (eV) | S xx | S yy | S zz | Mean S | Mean S in the second model | σ/τ (S/(m s)) |
| --- | --- | --- | --- | --- | --- | --- | --- | --- |
| 300 | 10¹⁷ | −0.198 | −842 | −799 | −878 | −815 | −781 | 8.60×10¹⁴ |
| 300 | 3×10¹⁷ | −0.170 | −748 | −704 | −784 | −720 | −687 | 2.58×10¹⁵ |
| 300 | 10¹⁸ | −0.138 | −644 | −600 | −680 | −617 | −583 | 8.59×10¹⁵ |
| 300 | 3×10¹⁸ | −0.110 | −549 | −506 | −586 | −522 | −488 | 2.58×10¹⁶ |
| 300 | 10¹⁹ | −0.078 | −446 | −402 | −484 | −418 | −384 | 8.55×10¹⁶ |
| 300 | 3×10¹⁹ | −0.049 | −352 | −308 | −394 | −324 | −289 | 2.54×10¹⁷ |
| 300 | 10²⁰ | −0.013 | −251 | −207 | −309 | −224 | −183 | 8.10×10¹⁷ |
| 300 | 3×10²⁰ | +0.026 | −168 | −126 | −266 | −144 | −86 | 2.15×10¹⁸ |
| 300 | 10²¹ | +0.086 | −112 | −81 | −244 | −96 | −18 | 5.50×10¹⁸ |
| 600 | 10¹⁷ | −0.449 | −960 | −897 | −1056 | −925 | −857 | 5.82×10¹⁴ |
| 600 | 3×10¹⁷ | −0.393 | −866 | −802 | −961 | −830 | −763 | 1.75×10¹⁵ |
| 600 | 10¹⁸ | −0.330 | −762 | −698 | −857 | −727 | −659 | 5.82×10¹⁵ |
| 600 | 3×10¹⁸ | −0.274 | −667 | −604 | −763 | −632 | −564 | 1.74×10¹⁶ |
| 600 | 10¹⁹ | −0.211 | −564 | −500 | −659 | −529 | −461 | 5.80×10¹⁶ |
| 600 | 3×10¹⁹ | −0.154 | −470 | −406 | −565 | −435 | −366 | 1.73×10¹⁷ |
| 600 | 10²⁰ | −0.089 | −368 | −305 | −462 | −333 | −263 | 5.66×10¹⁷ |
| 600 | 3×10²⁰ | −0.027 | −279 | −216 | −368 | −245 | −173 | 1.61×10¹⁸ |
| 600 | 10²¹ | +0.053 | −192 | −129 | −260 | −161 | −88 | 4.71×10¹⁸ |
| 900 | 10¹⁷ | −0.727 | −1016 | −948 | −1085 | −983 | −917 | 4.50×10¹⁴ |
| 900 | 3×10¹⁷ | −0.642 | −921 | −853 | −990 | −888 | −823 | 1.35×10¹⁵ |
| 900 | 10¹⁸ | −0.549 | −817 | −749 | −886 | −784 | −719 | 4.50×10¹⁵ |
| 900 | 3×10¹⁸ | −0.463 | −723 | −655 | −792 | −690 | −624 | 1.35×10¹⁶ |
| 900 | 10¹⁹ | −0.370 | −619 | −551 | −688 | −586 | −520 | 4.49×10¹⁶ |
| 900 | 3×10¹⁹ | −0.284 | −524 | −457 | −593 | −492 | −426 | 1.34×10¹⁷ |
| 900 | 10²⁰ | −0.189 | −421 | −354 | −489 | −389 | −323 | 4.44×10¹⁷ |
| 900 | 3×10²⁰ | −0.100 | −329 | −261 | −393 | −297 | −232 | 1.30×10¹⁸ |
| 900 | 10²¹ | +0.007 | −230 | −163 | −286 | −200 | −140 | 3.98×10¹⁸ |

With four different tenths of the k-points left out of the fit, the mean S at 300 K and 10¹⁹ electrons per cm³ is −418.7, −422.6, −419.0 and −419.3.

### Limits

The error bar on a Seebeck coefficient from the bands alone is its largest change when a tenth of the k-points is left out of the fit. That covers the sampling alone, and not the functional or the model. No power factor is given for holes. The holes' conductivity mass is over 3 electron masses, so they would go only about an atomic spacing between collisions, and band transport doesn't describe them. No power factor is given for electrons. The electrons' conductivity mass is over 3 electron masses, so they would go only about an atomic spacing between collisions, and band transport doesn't describe them. The holes are so heavy that they may hop, and the Seebeck coefficient of a band then doesn't apply. The electrons are so heavy that they may hop, and the Seebeck coefficient of a band then doesn't apply. The bands are taken as rigid, and as they are at 0 K. Whether the crystal can be doped so far, or survives these temperatures, isn't decided here.
